# Raman spectrum: Y3Ga5B8O24, polymorph F1

The nominal charges in Y3Ga5B8O24 are Y +3, Ga +3, B +3 and O -2.

The state of this polymorph that was run is F1-1.

## The Raman tensors

A vibration scatters light if it changes the polarisability. The modes are from r²SCAN+rVV10. Third-order perturbation theory in r²SCAN, in our DFT code, gives how a shift of each atom changes the cell's polarisability. It also gives an estimate of its own error.

It returned these slopes of the polarisability in Å², for a shift of each atom along each axis, and 0.00589 Å² as its estimate of any one's error. They were then made to sum to zero over the atoms, and averaged over the symmetry.

| Atom | Shift | xx | yy | zz | yz | xz | xy |
| --- | --- | --- | --- | --- | --- | --- | --- |
| B1 | x | -0.3644 | 0.0909 | 0.1326 | 1.6062 | -0.1795 | -0.7109 |
| B1 | y | -0.7518 | 0.7857 | 0.2310 | -0.2630 | -1.4668 | 0.2222 |
| B1 | z | 0.0897 | 0.2394 | -0.3375 | 0.0355 | -0.0927 | 0.0531 |
| B2 | x | -0.1591 | -0.2167 | 0.0394 | 1.5782 | -0.3048 | -0.5883 |
| B2 | y | -0.6256 | 0.2718 | 0.3100 | -0.1131 | -1.2696 | 0.0105 |
| B2 | z | -0.2368 | -0.0779 | -0.3250 | -0.2282 | 0.1418 | 0.0033 |
| B3 | x | 0.1591 | 0.2167 | -0.0394 | -1.5782 | 0.3048 | 0.5883 |
| B3 | y | 0.6256 | -0.2718 | -0.3100 | 0.1131 | 1.2696 | -0.0105 |
| B3 | z | 0.2368 | 0.0779 | 0.3250 | 0.2282 | -0.1418 | -0.0033 |
| B4 | x | 0.3644 | -0.0909 | -0.1326 | -1.6062 | 0.1795 | 0.7109 |
| B4 | y | 0.7518 | -0.7857 | -0.2310 | 0.2630 | 1.4668 | -0.2222 |
| B4 | z | -0.0897 | -0.2394 | 0.3375 | -0.0355 | 0.0927 | -0.0531 |
| B5 | x | -0.0336 | 0.3679 | -0.0825 | 1.4193 | -0.1680 | -0.8073 |
| B5 | y | -0.7266 | 0.6739 | -0.1890 | -0.1648 | -1.5932 | 0.0950 |
| B5 | z | 0.0181 | -0.1223 | -0.4857 | 0.0459 | 0.0533 | 0.0179 |
| B6 | x | 0.3249 | 0.4119 | 0.0933 | 1.5758 | -0.0710 | -0.2108 |
| B6 | y | -0.0985 | 0.4536 | -0.3442 | -0.3330 | -1.8083 | -0.1477 |
| B6 | z | -0.0040 | -0.2754 | -0.0154 | 0.2083 | -0.1960 | -0.0157 |
| B7 | x | -0.3249 | -0.4119 | -0.0933 | -1.5758 | 0.0710 | 0.2108 |
| B7 | y | 0.0985 | -0.4536 | 0.3442 | 0.3330 | 1.8083 | 0.1477 |
| B7 | z | 0.0040 | 0.2754 | 0.0154 | -0.2083 | 0.1960 | 0.0157 |
| B8 | x | 0.0336 | -0.3679 | 0.0825 | -1.4193 | 0.1680 | 0.8073 |
| B8 | y | 0.7266 | -0.6739 | 0.1890 | 0.1648 | 1.5932 | -0.0950 |
| B8 | z | -0.0181 | 0.1223 | 0.4857 | -0.0459 | -0.0533 | -0.0179 |
| O1 | x | 1.3862 | 0.0147 | 0.9520 | -0.0587 | 1.1019 | 0.3413 |
| O1 | y | 0.6781 | 0.0832 | 0.6355 | -0.1869 | 0.3892 | -0.3692 |
| O1 | z | 1.4150 | -0.2541 | 0.3130 | 0.5432 | 0.8010 | 0.2686 |
| O2 | x | 1.3312 | 0.2493 | 0.8999 | -0.2329 | 1.0139 | 0.2431 |
| O2 | y | 0.5847 | 0.1133 | 0.5857 | -0.4109 | 0.3665 | -0.3460 |
| O2 | z | 1.1701 | -0.2611 | 0.1029 | 0.4202 | 0.6639 | 0.2072 |
| O3 | x | -0.1756 | -1.1108 | -1.3563 | -0.8462 | 0.2239 | 0.4101 |
| O3 | y | 0.6269 | 0.2949 | 0.5502 | 0.6483 | -0.2549 | -0.5876 |
| O3 | z | 0.4390 | 0.4125 | 0.1611 | 0.6149 | -0.7544 | -0.7202 |
| O4 | x | -0.0375 | -1.1899 | -1.0823 | -0.8395 | 0.1529 | 0.3783 |
| O4 | y | 0.7887 | 0.4926 | 0.5646 | 0.3987 | -0.2144 | -0.7612 |
| O4 | z | 0.1737 | 0.3866 | 0.1521 | 0.6119 | -0.7728 | -0.6241 |
| O5 | x | 0.8019 | -0.3408 | 0.2996 | 0.1154 | -0.1131 | 0.1337 |
| O5 | y | -0.4568 | -1.3888 | -1.4752 | 0.8657 | 0.8508 | -0.5377 |
| O5 | z | -0.2070 | 0.9161 | 0.0812 | -1.0504 | -0.0306 | 0.4531 |
| O6 | x | 0.1525 | -0.9613 | -0.0989 | -0.0368 | -0.0899 | 0.1833 |
| O6 | y | -0.5630 | -1.1191 | -1.0072 | 0.7332 | 0.7258 | -0.7226 |
| O6 | z | -0.2938 | 0.8361 | 0.0400 | -0.8666 | -0.0553 | 0.3812 |
| O7 | x | 0.0375 | 1.1899 | 1.0823 | 0.8395 | -0.1529 | -0.3783 |
| O7 | y | -0.7887 | -0.4926 | -0.5646 | -0.3987 | 0.2144 | 0.7612 |
| O7 | z | -0.1737 | -0.3866 | -0.1521 | -0.6119 | 0.7728 | 0.6241 |
| O8 | x | 0.1756 | 1.1108 | 1.3563 | 0.8462 | -0.2239 | -0.4101 |
| O8 | y | -0.6269 | -0.2949 | -0.5502 | -0.6483 | 0.2549 | 0.5876 |
| O8 | z | -0.4390 | -0.4125 | -0.1611 | -0.6149 | 0.7544 | 0.7202 |
| O9 | x | -0.9709 | -0.3329 | -0.7623 | 0.2251 | 0.1253 | -0.1089 |
| O9 | y | -0.0819 | -0.0794 | 0.8574 | -0.3923 | -0.5236 | 0.4338 |
| O9 | z | 0.3129 | -0.3790 | 0.0191 | 0.4017 | -0.1708 | -0.4067 |
| O10 | x | -0.4575 | 0.4535 | -0.2147 | -0.2287 | -0.0997 | -0.2251 |
| O10 | y | 0.3656 | 0.9888 | 1.0248 | -0.8273 | -0.7869 | 0.5564 |
| O10 | z | -0.0116 | -1.3100 | -0.2627 | 0.6487 | 0.0239 | -0.4770 |
| O11 | x | -1.3312 | -0.2493 | -0.8999 | 0.2329 | -1.0139 | -0.2431 |
| O11 | y | -0.5847 | -0.1133 | -0.5857 | 0.4109 | -0.3665 | 0.3460 |
| O11 | z | -1.1701 | 0.2611 | -0.1029 | -0.4202 | -0.6639 | -0.2072 |
| O12 | x | -1.3862 | -0.0147 | -0.9520 | 0.0587 | -1.1019 | -0.3413 |
| O12 | y | -0.6781 | -0.0832 | -0.6355 | 0.1869 | -0.3892 | 0.3692 |
| O12 | z | -1.4150 | 0.2541 | -0.3130 | -0.5432 | -0.8010 | -0.2686 |
| O13 | x | 1.1305 | -0.0579 | 0.9031 | -0.2471 | 1.0490 | 0.3662 |
| O13 | y | 0.8564 | 0.4491 | 1.1010 | -0.2773 | 0.5357 | -0.4574 |
| O13 | z | 1.0152 | -0.1578 | -0.0092 | 0.2938 | 0.6710 | 0.3162 |
| O14 | x | 0.1354 | -0.7210 | 0.3646 | -0.2740 | 0.3582 | 0.0520 |
| O14 | y | 0.4930 | 0.1654 | 1.0316 | -0.0101 | 0.6844 | -0.5104 |
| O14 | z | 0.1538 | -0.4554 | -0.1416 | 0.2431 | 0.4381 | 0.3172 |
| O15 | x | -0.5290 | -1.3862 | -1.1645 | -0.9288 | 0.1435 | 0.3146 |
| O15 | y | 0.3363 | -0.1675 | 0.2304 | 0.6885 | -0.3560 | -0.6106 |
| O15 | z | 0.3436 | 0.7432 | 0.0990 | 0.2817 | -0.6595 | -0.7884 |
| O16 | x | 0.1624 | -0.8500 | -1.1492 | -0.7011 | -0.0663 | -0.0806 |
| O16 | y | -0.6731 | -0.6666 | -0.3195 | 0.2066 | 0.1907 | -0.0533 |
| O16 | z | -0.2537 | -0.0516 | -0.2507 | 0.0168 | -0.3255 | -0.4595 |
| O17 | x | 0.4575 | -0.4535 | 0.2147 | 0.2287 | 0.0997 | 0.2251 |
| O17 | y | -0.3656 | -0.9888 | -1.0248 | 0.8273 | 0.7869 | -0.5564 |
| O17 | z | 0.0116 | 1.3100 | 0.2627 | -0.6487 | -0.0239 | 0.4770 |
| O18 | x | 0.9709 | 0.3329 | 0.7623 | -0.2251 | -0.1253 | 0.1089 |
| O18 | y | 0.0819 | 0.0794 | -0.8574 | 0.3923 | 0.5236 | -0.4338 |
| O18 | z | -0.3129 | 0.3790 | -0.0191 | -0.4017 | 0.1708 | 0.4067 |
| O19 | x | -0.1624 | 0.8500 | 1.1492 | 0.7011 | 0.0663 | 0.0806 |
| O19 | y | 0.6731 | 0.6666 | 0.3195 | -0.2066 | -0.1907 | 0.0533 |
| O19 | z | 0.2537 | 0.0516 | 0.2507 | -0.0168 | 0.3255 | 0.4595 |
| O20 | x | 0.5290 | 1.3862 | 1.1645 | 0.9288 | -0.1435 | -0.3146 |
| O20 | y | -0.3363 | 0.1675 | -0.2304 | -0.6885 | 0.3560 | 0.6106 |
| O20 | z | -0.3436 | -0.7432 | -0.0990 | -0.2817 | 0.6595 | 0.7884 |
| O21 | x | -0.1525 | 0.9613 | 0.0989 | 0.0368 | 0.0899 | -0.1833 |
| O21 | y | 0.5630 | 1.1191 | 1.0072 | -0.7332 | -0.7258 | 0.7226 |
| O21 | z | 0.2938 | -0.8361 | -0.0400 | 0.8666 | 0.0553 | -0.3812 |
| O22 | x | -0.8019 | 0.3408 | -0.2996 | -0.1154 | 0.1131 | -0.1337 |
| O22 | y | 0.4568 | 1.3888 | 1.4752 | -0.8657 | -0.8508 | 0.5377 |
| O22 | z | 0.2070 | -0.9161 | -0.0812 | 1.0504 | 0.0306 | -0.4531 |
| O23 | x | -0.1354 | 0.7210 | -0.3646 | 0.2740 | -0.3582 | -0.0520 |
| O23 | y | -0.4930 | -0.1654 | -1.0316 | 0.0101 | -0.6844 | 0.5104 |
| O23 | z | -0.1538 | 0.4554 | 0.1416 | -0.2431 | -0.4381 | -0.3172 |
| O24 | x | -1.1305 | 0.0579 | -0.9031 | 0.2471 | -1.0490 | -0.3662 |
| O24 | y | -0.8564 | -0.4491 | -1.1010 | 0.2773 | -0.5357 | 0.4574 |
| O24 | z | -1.0152 | 0.1578 | 0.0092 | -0.2938 | -0.6710 | -0.3162 |
| Ga1 | x | 0.2254 | 0.2762 | 0.2357 | -0.1216 | -0.0690 | 0.0341 |
| Ga1 | y | 0.2386 | -0.0562 | 0.0620 | 0.0037 | -0.0171 | 0.0220 |
| Ga1 | z | -0.0081 | 0.1014 | 0.1309 | 0.0208 | 0.0397 | 0.0354 |
| Ga2 | x | 0.3220 | 0.3177 | 0.2754 | 0.2008 | 0.0371 | -0.0123 |
| Ga2 | y | 0.1715 | 0.1124 | 0.1356 | 0.1082 | -0.2031 | 0.0400 |
| Ga2 | z | 0.2180 | 0.2790 | 0.0931 | 0.0654 | 0.0908 | 0.0688 |
| Ga3 | x | -0.3220 | -0.3177 | -0.2754 | -0.2008 | -0.0371 | 0.0123 |
| Ga3 | y | -0.1715 | -0.1124 | -0.1356 | -0.1082 | 0.2031 | -0.0400 |
| Ga3 | z | -0.2180 | -0.2790 | -0.0931 | -0.0654 | -0.0908 | -0.0688 |
| Ga4 | x | -0.2254 | -0.2762 | -0.2357 | 0.1216 | 0.0690 | -0.0341 |
| Ga4 | y | -0.2386 | 0.0562 | -0.0620 | -0.0037 | 0.0171 | -0.0220 |
| Ga4 | z | 0.0081 | -0.1014 | -0.1309 | -0.0208 | -0.0397 | -0.0354 |
| Ga5 | x | 0.0000 | 0.0000 | 0.0000 | 0.0000 | 0.0000 | 0.0000 |
| Ga5 | y | 0.0000 | 0.0000 | 0.0000 | 0.0000 | 0.0000 | 0.0000 |
| Ga5 | z | 0.0000 | 0.0000 | 0.0000 | 0.0000 | 0.0000 | 0.0000 |
| Y1 | x | 0.0000 | 0.0000 | 0.0000 | 0.0000 | 0.0000 | 0.0000 |
| Y1 | y | 0.0000 | 0.0000 | 0.0000 | 0.0000 | 0.0000 | 0.0000 |
| Y1 | z | 0.0000 | 0.0000 | 0.0000 | 0.0000 | 0.0000 | 0.0000 |
| Y2 | x | 0.0000 | 0.0000 | 0.0000 | 0.0000 | 0.0000 | 0.0000 |
| Y2 | y | 0.0000 | 0.0000 | 0.0000 | 0.0000 | 0.0000 | 0.0000 |
| Y2 | z | 0.0000 | 0.0000 | 0.0000 | 0.0000 | 0.0000 | 0.0000 |
| Y3 | x | 0.0000 | 0.0000 | 0.0000 | 0.0000 | 0.0000 | 0.0000 |
| Y3 | y | 0.0000 | 0.0000 | 0.0000 | 0.0000 | 0.0000 | 0.0000 |
| Y3 | z | 0.0000 | 0.0000 | 0.0000 | 0.0000 | 0.0000 | 0.0000 |

Summing over the atoms with a mode's eigenvector, over the roots of the masses, gives its Raman tensor, in Å²/√amu. A degenerate mode has one for each partner.

| cm⁻¹ | Symmetry | xx | yy | zz | yz | xz | xy |
| --- | --- | --- | --- | --- | --- | --- | --- |
| 118.1 | Ag | 0.019 | 0.006 | 0.007 | 0.050 | -0.028 | 0.016 |
| 119.3 | Ag | -0.015 | -0.037 | -0.021 | 0.030 | 0.039 | -0.002 |
| 133.2 | Ag | -0.034 | 0.065 | 0.012 | 0.021 | -0.002 | -0.062 |
| 178.5 | Ag | 0.031 | 0.004 | 0.041 | 0.056 | 0.005 | 0.073 |
| 193.8 | Ag | -0.148 | -0.042 | 0.034 | 0.023 | -0.007 | 0.020 |
| 210.6 | Ag | 0.000 | -0.064 | -0.033 | 0.059 | -0.044 | -0.014 |
| 216.3 | Ag | 0.004 | -0.259 | -0.066 | -0.063 | -0.005 | -0.097 |
| 231.9 | Ag | 0.076 | 0.023 | 0.055 | 0.085 | 0.083 | -0.145 |
| 234.5 | Ag | 0.125 | -0.061 | -0.003 | 0.020 | 0.076 | -0.103 |
| 241.4 | Ag | 0.168 | -0.158 | -0.011 | -0.105 | 0.095 | 0.153 |
| 252.0 | Ag | -0.044 | 0.137 | -0.033 | -0.099 | 0.005 | 0.059 |
| 273.8 | Ag | -0.035 | 0.128 | 0.017 | 0.012 | -0.046 | -0.081 |
| 282.0 | Ag | 0.012 | 0.138 | 0.073 | -0.042 | 0.008 | 0.110 |
| 287.4 | Ag | 0.119 | -0.090 | -0.035 | -0.003 | 0.002 | 0.031 |
| 304.9 | Ag | -0.142 | -0.041 | -0.133 | -0.024 | 0.045 | 0.005 |
| 312.7 | Ag | 0.017 | 0.016 | -0.226 | -0.005 | 0.033 | -0.012 |
| 324.8 | Ag | 0.038 | 0.130 | 0.280 | -0.090 | 0.151 | 0.051 |
| 325.6 | Ag | 0.021 | 0.087 | -0.103 | -0.130 | 0.116 | 0.078 |
| 349.3 | Ag | 0.038 | 0.053 | -0.128 | -0.004 | -0.006 | -0.003 |
| 359.7 | Ag | 0.301 | -0.131 | 0.019 | 0.121 | 0.223 | 0.203 |
| 380.6 | Ag | -0.163 | -0.035 | -0.091 | -0.103 | 0.092 | 0.184 |
| 389.4 | Ag | -0.160 | 0.272 | 0.046 | -0.476 | 0.224 | 0.499 |
| 394.4 | Ag | -0.534 | 0.584 | 0.005 | -0.288 | -0.507 | -0.213 |
| 404.6 | Ag | -0.303 | -0.064 | -0.136 | -0.032 | -0.093 | -0.028 |
| 413.1 | Ag | 0.147 | -0.024 | 0.071 | 0.143 | -0.051 | -0.127 |
| 420.9 | Ag | 0.110 | -0.272 | -0.075 | 0.174 | 0.096 | -0.011 |
| 443.4 | Ag | 0.034 | -0.025 | -0.030 | -0.145 | 0.074 | 0.117 |
| 452.7 | Ag | -0.314 | -0.064 | -0.052 | -0.208 | 0.095 | 0.266 |
| 471.1 | Ag | -0.162 | -0.303 | -0.128 | 0.045 | -0.016 | -0.134 |
| 497.7 | Ag | -0.380 | -0.342 | -0.285 | -0.023 | -0.032 | -0.022 |
| 615.3 | Ag | -0.085 | -0.147 | -0.173 | 0.057 | 0.091 | 0.133 |
| 630.1 | Ag | 0.210 | 0.120 | 0.107 | 0.085 | 0.131 | 0.033 |
| 650.1 | Ag | 0.229 | 0.015 | 0.059 | 0.256 | 0.112 | -0.055 |
| 658.1 | Ag | -0.012 | -0.186 | -0.085 | -0.124 | 0.453 | 0.273 |
| 667.9 | Ag | -0.027 | 0.456 | 0.120 | -0.350 | -0.078 | 0.062 |
| 678.9 | Ag | -0.275 | -0.185 | -0.152 | -0.029 | -0.080 | -0.019 |
| 682.2 | Ag | -0.175 | -0.212 | -0.100 | -0.095 | 0.091 | 0.087 |
| 687.4 | Ag | 0.220 | 0.153 | 0.073 | -0.073 | 0.164 | 0.082 |
| 728.5 | Ag | -0.195 | 0.072 | -0.161 | -0.285 | 0.031 | 0.091 |
| 737.6 | Ag | 0.012 | 0.044 | -0.014 | 0.004 | -0.032 | 0.016 |
| 751.4 | Ag | 0.333 | 0.364 | 0.340 | 0.014 | -0.024 | -0.024 |
| 790.5 | Ag | 0.124 | 0.110 | 0.194 | -0.024 | 0.017 | 0.001 |
| 930.5 | Ag | -0.219 | -0.248 | -0.713 | -0.043 | -0.053 | -0.063 |
| 945.4 | Ag | 0.292 | 0.269 | 0.533 | -0.100 | 0.051 | 0.013 |
| 954.0 | Ag | -0.413 | -0.396 | -0.601 | 0.036 | -0.045 | -0.009 |
| 963.5 | Ag | 0.441 | 0.443 | 0.770 | 0.014 | -0.017 | -0.010 |
| 1210.7 | Ag | -0.065 | -0.281 | -0.029 | -0.775 | -0.048 | 0.143 |
| 1231.0 | Ag | 0.321 | -0.279 | -0.023 | 0.110 | 1.088 | -0.154 |
| 1253.7 | Ag | -0.469 | 0.324 | -0.002 | 0.083 | -0.805 | 0.124 |
| 1260.5 | Ag | 0.297 | -0.315 | -0.031 | -1.119 | 0.260 | 0.540 |
| 1274.0 | Ag | 0.181 | -0.339 | 0.019 | 0.348 | 0.524 | -0.191 |
| 1284.0 | Ag | -0.094 | -0.005 | 0.035 | 0.536 | 0.088 | -0.244 |
| 1324.5 | Ag | 0.130 | 0.252 | -0.072 | -0.108 | -0.420 | 0.001 |
| 1366.2 | Ag | 0.196 | -0.060 | -0.225 | 0.024 | 0.005 | -0.059 |

## The lines of a powder

A powder sees only a tensor's mean a and its anisotropy γ, summed in squares over any partners. The activity, here for each primitive cell, is 45a² + 7γ², and the depolarisation ratio is 3γ²/(45a² + 4γ²), which is 0.75 unless the mode keeps the whole symmetry. For the strongest line, at 394 cm⁻¹ (Ag), a² = 0.0003 and γ² = 2.0960 Å⁴/amu, so 45a² + 7γ² = 14.69. A line's area is the activity times (ν₀ − ν)⁴ (n + 1)/ν, where ν₀ is the laser's 18,797 cm⁻¹ and n is the mode's occupation, here 0.178 at 300 K. As the share of the light that is sent straight back, this line's is 7.59 × 10⁻⁹ per cm and steradian.

| cm⁻¹ | Symmetry | a² | γ² | Activity (Å⁴/amu) | Depolarisation | Area (strongest = 100) | Kinetic energy and motion |
| --- | --- | --- | --- | --- | --- | --- | --- |
| 118.1 | Ag | 0.0001 | 0.0109 | 0.0816 | 0.67 | 3.9 | Ga 47%, O 44% |
| 119.3 | Ag | 0.0006 | 0.0078 | 0.0811 | 0.40 | 3.8 | Ga 50%, O 41% |
| 133.2 | Ag | 0.0002 | 0.0202 | 0.151 | 0.67 | 5.8 | O 52%, Ga 42% |
| 178.5 | Ag | 0.0006 | 0.0264 | 0.213 | 0.59 | 4.9 | Ga 73%, O 23% |
| 193.8 | Ag | 0.0027 | 0.0278 | 0.316 | 0.36 | 6.4 | Ga 58%, O 36% |
| 210.6 | Ag | 0.0011 | 0.0197 | 0.186 | 0.47 | 3.3 | O 78%; shifts BO₃ groups |
| 216.3 | Ag | 0.0115 | 0.0957 | 1.19 | 0.32 | 20.1 | O 53%, Ga 41% |
| 231.9 | Ag | 0.0026 | 0.107 | 0.869 | 0.59 | 13.2 | O 49%, Ga 46% |
| 234.5 | Ag | 0.0004 | 0.0770 | 0.557 | 0.71 | 8.3 | O 56%, Ga 38% |
| 241.4 | Ag | 0 | 0.210 | 1.47 | 0.75 | 21.0 | O 81%; shifts BO₃ groups |
| 252.0 | Ag | 0.0004 | 0.0712 | 0.516 | 0.71 | 6.9 | O 84% |
| 273.8 | Ag | 0.0014 | 0.0471 | 0.391 | 0.57 | 4.6 | O 65%, Ga 29% |
| 282.0 | Ag | 0.0055 | 0.0538 | 0.626 | 0.35 | 7.0 | O 80%; shifts BO₃ groups |
| 287.4 | Ag | 0 | 0.0381 | 0.267 | 0.75 | 2.9 | O 70%, Ga 25% |
| 304.9 | Ag | 0.0111 | 0.0172 | 0.618 | 0.09 | 6.1 | O 82% |
| 312.7 | Ag | 0.0041 | 0.0625 | 0.623 | 0.43 | 6.0 | O 75%, Ga 16% |
| 324.8 | Ag | 0.0224 | 0.145 | 2.02 | 0.27 | 18.3 | O 91%; turns BO₃ groups |
| 325.6 | Ag | 0 | 0.137 | 0.963 | 0.75 | 8.7 | O 85%; turns BO₃ groups |
| 349.3 | Ag | 0.0002 | 0.0303 | 0.219 | 0.71 | 1.8 | O 80% |
| 359.7 | Ag | 0.0039 | 0.461 | 3.40 | 0.68 | 26.4 | O 83%; stretches Ga–O |
| 380.6 | Ag | 0.0093 | 0.172 | 1.62 | 0.47 | 11.6 | O 85%; turns BO₃ groups |
| 389.4 | Ag | 0.0028 | 1.72 | 12.2 | 0.74 | 84.3 | O 88%; turns BO₃ groups |
| 394.4 | Ag | 0.0003 | 2.10 | 14.7 | 0.75 | 100.0 | O 90%; turns BO₃ groups |
| 404.6 | Ag | 0.0282 | 0.0768 | 1.81 | 0.15 | 11.9 | O 86%; turns BO₃ groups |
| 413.1 | Ag | 0.0042 | 0.140 | 1.16 | 0.56 | 7.4 | O 84%; turns BO₃ groups |
| 420.9 | Ag | 0.0063 | 0.228 | 1.88 | 0.57 | 11.7 | O 78% |
| 443.4 | Ag | 0 | 0.124 | 0.869 | 0.75 | 5.0 | O 77%, B 21% |
| 452.7 | Ag | 0.0205 | 0.435 | 3.97 | 0.49 | 22.3 | O 74%, B 19%; stretches Ga–O |
| 471.1 | Ag | 0.0390 | 0.0867 | 2.36 | 0.12 | 12.5 | O 66%, B 26% |
| 497.7 | Ag | 0.113 | 0.0130 | 5.16 | 0.01 | 25.5 | O 72%, B 27% |
| 615.3 | Ag | 0.0182 | 0.0937 | 1.48 | 0.24 | 5.5 | O 92%; bends BO₃ groups |
| 630.1 | Ag | 0.0213 | 0.0863 | 1.56 | 0.20 | 5.6 | O 94%; bends BO₃ groups |
| 650.1 | Ag | 0.0102 | 0.282 | 2.44 | 0.53 | 8.5 | O 93%; bends BO₃ groups |
| 658.1 | Ag | 0.0089 | 0.908 | 6.76 | 0.68 | 23.1 | O 92%; bends BO₃ groups |
| 667.9 | Ag | 0.0336 | 0.581 | 5.58 | 0.45 | 18.7 | O 92%; bends BO₃ groups |
| 678.9 | Ag | 0.0416 | 0.0351 | 2.12 | 0.05 | 7.0 | O 91%; bends BO₃ groups |
| 682.2 | Ag | 0.0264 | 0.0840 | 1.77 | 0.17 | 5.8 | O 89%; bends BO₃ groups |
| 687.4 | Ag | 0.0221 | 0.133 | 1.93 | 0.26 | 6.2 | O 93%; bends BO₃ groups |
| 728.5 | Ag | 0.0090 | 0.336 | 2.75 | 0.58 | 8.3 | B 66%, O 33%; bends BO₃ groups |
| 737.6 | Ag | 0.0002 | 0.0063 | 0.0531 | 0.56 | 0.2 | B 67%, O 32%; bends BO₃ groups |
| 751.4 | Ag | 0.119 | 0.0049 | 5.40 | 0.00 | 15.6 | B 56%, O 44%; bends BO₃ groups |
| 790.5 | Ag | 0.0203 | 0.0087 | 0.975 | 0.03 | 2.6 | B 56%, O 41%; bends BO₃ groups |
| 930.5 | Ag | 0.155 | 0.257 | 8.75 | 0.10 | 19.3 | O 99%; stretches B–O symmetrically |
| 945.4 | Ag | 0.133 | 0.103 | 6.70 | 0.05 | 14.5 | O 99%; stretches B–O symmetrically |
| 954.0 | Ag | 0.221 | 0.0490 | 10.3 | 0.01 | 22.0 | O 99%; stretches B–O symmetrically |
| 963.5 | Ag | 0.304 | 0.109 | 14.5 | 0.02 | 30.5 | O 99%; stretches B–O symmetrically |
| 1210.7 | Ag | 0.0156 | 1.92 | 14.2 | 0.69 | 22.3 | B 75%, O 25%; stretches B–O out of phase |
| 1231.0 | Ag | 0 | 3.93 | 27.5 | 0.75 | 42.4 | B 76%, O 24%; stretches B–O out of phase |
| 1253.7 | Ag | 0.0024 | 2.49 | 17.5 | 0.74 | 26.4 | B 74%, O 26%; stretches B–O out of phase |
| 1260.5 | Ag | 0.0003 | 5.11 | 35.8 | 0.75 | 53.5 | B 75%, O 25%; stretches B–O out of phase |
| 1274.0 | Ag | 0.0022 | 1.51 | 10.7 | 0.74 | 15.7 | B 74%, O 26%; stretches B–O out of phase |
| 1284.0 | Ag | 0.0005 | 1.08 | 7.55 | 0.75 | 11.0 | B 74%, O 26%; stretches B–O out of phase |
| 1324.5 | Ag | 0.0107 | 0.646 | 5.00 | 0.63 | 7.0 | B 72%, O 27%; stretches B–O out of phase |
| 1366.2 | Ag | 0.0009 | 0.147 | 1.07 | 0.70 | 1.4 | B 72%, O 28%; stretches B–O out of phase |

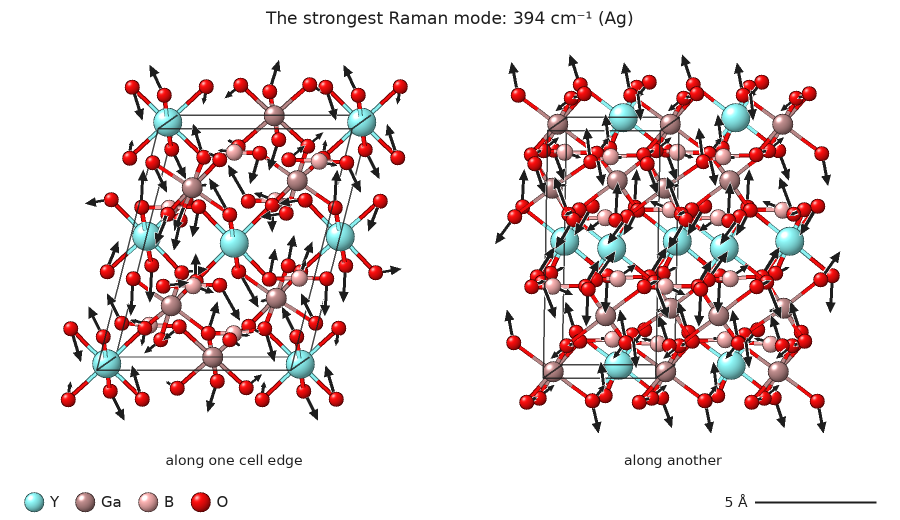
The strongest Raman mode of polymorph F1 of Y3Ga5B8O24, at 394 cm⁻¹ (Ag). Its kinetic energy and motion: O 90%; turns BO₃ groups. The arrows give the atoms' displacements, much enlarged and seen along two edges of the cell. Those under 15% of the largest are left out.

With each line a Lorentzian of 6 cm⁻¹, an assumed width, the spectrum's peaks are as follows, in % of the tallest.

| cm⁻¹ | Height |
| --- | --- |
| 119 | 6.1 |
| 133 | 5.0 |
| 178 | 4.5 |
| 194 | 5.9 |
| 216 | 17.6 |
| 233 | 17.2 |
| 241 | 19.6 |
| 252 | 7.6 |
| 274 | 5.1 |
| 282 | 7.2 |
| 305 | 6.6 |
| 313 | 7.1 |
| 325 | 22.1 |
| 360 | 23.0 |
| 390 | 91.7 |
| 394 | 100.0 |
| 413 | 11.6 |
| 421 | 12.4 |
| 444 | 6.7 |
| 453 | 19.0 |
| 471 | 11.1 |
| 498 | 20.7 |
| 615 | 4.8 |
| 630 | 5.2 |
| 650 | 9.8 |
| 658 | 20.8 |
| 668 | 17.5 |
| 680 | 9.9 |
| 687 | 7.6 |
| 728 | 7.0 |
| 752 | 12.6 |
| 790 | 2.3 |
| 930 | 16.3 |
| 946 | 14.7 |
| 954 | 21.2 |
| 964 | 26.3 |
| 1211 | 18.8 |
| 1231 | 35.0 |
| 1254 | 29.1 |
| 1260 | 47.1 |
| 1274 | 15.9 |
| 1284 | 10.9 |
| 1324 | 5.9 |
| 1366 | 1.3 |

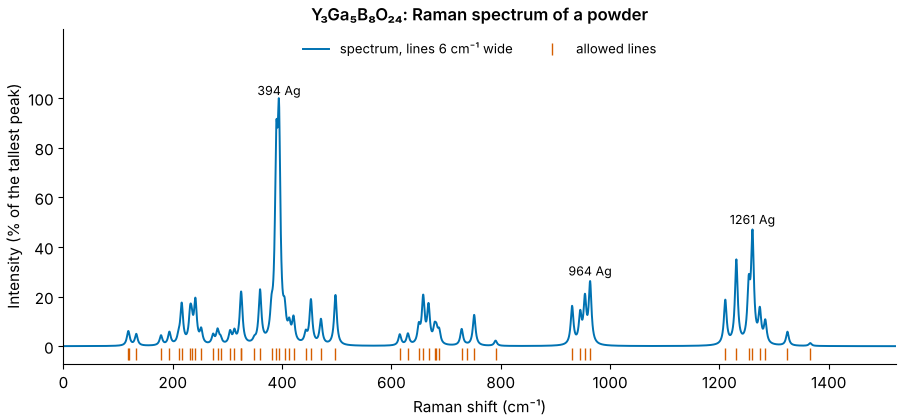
The Stokes Raman spectrum of a powder of polymorph F1 of Y3Ga5B8O24, for a laser at 532 nm and 300 K, with resonance left out, with an assumed width of 6 cm⁻¹. The ticks mark every real line that symmetry allows.

## Error bars

The program's estimate of 0.00589 Å² is 0% of the largest slope, 1.81 Å². An area goes as a slope's square, so the strongest lines' areas are within about 1%, and weak lines' less well.

The error bars are numerical, and rounded up. They leave out the functional's own error, which is usually the larger, and all effects of temperature.

```
Our DFT code, r²SCAN, the Raman tensors by third-order perturbation theory: 40 atoms (P-1 at rest), 4×2×2 k-points, 500 eV, 10 s on one NVIDIA H100 GPU
```

## Limits

The polarisability is the static one. Widths are assumed, and overtones and longitudinal lines are left out.
